# The statistical mechanics of SrLi2ThO4

The nominal charges in SrLi2ThO4 are Sr +2, Li +1, Th +4 and O -2. This works out the orderings within each of its polymorphs, which polymorph is lowest at each temperature, and whether it would split into other compounds. These energies come from the open learned potential PET-OMat (pet-omat-s v1.0.0), an open potential that learned PBE, not from DFT, and are for static structures at zero pressure. Heights are in meV per atom above the lowest state that the search found. A structure is given by its space group, its conventional cell in Å and degrees, and one atom of each site, with its Wyckoff position and fractional coordinates. Wave vectors and meshes refer to the primitive cell that was calculated, which isn't always the one printed. An atom's neighbours are those within 1.2 times the distance of its nearest, with each distance scaled by the two atoms' covalent radii, and any within the sum of those radii.

## Exchanges

The energy in eV to exchange two atoms and relax, from the cheapest to the dearest exchange tried:
In S1, in a cell of 32 atoms: Li with Sr, 1.21 to 2.77; Li with Th, 2.19 to 3.83; Sr with Th, 0.67 to 0.90.
In S4, in a cell of 64 atoms: Li with Sr, 1.81 to 2.96; Li with Th, 2.53 to 5.05; Sr with Th, -0.87 to 1.00.
In S6, in a cell of 48 atoms: Li with Sr, 1.11 to 3.10; Li with Th, 2.07 to 5.15; Sr with Th, 1.01 to 2.87.
In S7, in a cell of 64 atoms: Li with Sr, 1.00 to 2.23; Li with Th, 1.85 to 4.66; Sr with Th, 0.36 to 0.70.
In S15, in a cell of 64 atoms: Li with Sr, 0.79 to 2.93; Li with Th, 2.11 to 4.62; Sr with Th, 0.91 to 1.33.
In S17, in a cell of 48 atoms: Li with Sr, 1.70 to 2.04; Li with Th, 2.29 to 3.76; Sr with Th, 0.51 to 1.11.

## Framework F1

Framework F1 was taken from state S4. In its cell of 64 atoms, Sr and Th share sites, which gives 12870 arrangements. With the shared sites taken as alike it has space group P21/c, and 16 symmetry operations map the cell on itself. Symmetry leaves 829 distinct ones, and all were relaxed.

At 300 K, kT = 0.02585 eV. For F1, the 10 largest terms g exp(−ΔE/kT), with ΔE in eV for the cell of 64 atoms above its lowest ordering, and g the number of arrangements that an ordering stands for:
2 × exp(−0.0000/0.02585) = 2
16 × exp(−0.8719/0.02585) = 3.608e-14
16 × exp(−0.9676/0.02585) = 8.89e-16
16 × exp(−0.9777/0.02585) = 6.027e-16
16 × exp(−1.0739/0.02585) = 1.459e-17
16 × exp(−1.1805/0.02585) = 2.354e-19
16 × exp(−1.2319/0.02585) = 3.233e-20
8 × exp(−1.2258/0.02585) = 2.045e-20
16 × exp(−1.2599/0.02585) = 1.093e-20
16 × exp(−1.2658/0.02585) = 8.705e-21
The other 819 orderings add 0.
Z = 2, so F = −kT ln Z = -0.0179 eV for the cell, or -0.28 meV/atom. The mean ΔE is 0.0000 eV, so S = ln Z + ⟨ΔE⟩/kT = 0.693 + 0.000 = 0.693 k for the cell, against ln 12870 = 9.462 k for a random arrangement.

At 900 K, kT = 0.07756 eV. For F1, the 10 largest terms g exp(−ΔE/kT), with ΔE in eV for the cell of 64 atoms above its lowest ordering, and g the number of arrangements that an ordering stands for:
2 × exp(−0.0000/0.07756) = 2
16 × exp(−0.8719/0.07756) = 0.0002098
16 × exp(−0.9676/0.07756) = 6.105e-05
16 × exp(−0.9777/0.07756) = 5.363e-05
16 × exp(−1.0739/0.07756) = 1.552e-05
16 × exp(−1.1805/0.07756) = 3.921e-06
16 × exp(−1.2319/0.07756) = 2.023e-06
16 × exp(−1.2599/0.07756) = 1.409e-06
16 × exp(−1.2658/0.07756) = 1.306e-06
8 × exp(−1.2258/0.07756) = 1.094e-06
The other 819 orderings add 7.475e-06.
Z = 2, so F = −kT ln Z = -0.0538 eV for the cell, or -0.84 meV/atom. The mean ΔE is 0.0002 eV, so S = ln Z + ⟨ΔE⟩/kT = 0.693 + 0.002 = 0.695 k for the cell, against ln 12870 = 9.462 k for a random arrangement.

For F1 against temperature: the mean energy and the free energy of the arrangements (meV/atom above the lowest state, without vibrations), their entropy and heat capacity (k per atom), the lowest ordering's share, and the Warren–Cowley parameters of nearest shared sites (Sr-Th), which are negative where unlike neighbours are commoner than by chance. Where the atoms' sizes differ much, that shell can miss the longer bonds, and since the parameters are normalised by the overall composition they can then pass their usual bounds. An ordering's symmetry copies count as arrangements here. A random arrangement's entropy is 0.148 k per atom.
100 K: E -0.3, F -0.4, S 0.011, C 0.000, lowest 100%, α -0.14
200 K: E -0.3, F -0.5, S 0.011, C 0.000, lowest 100%, α -0.14
300 K: E -0.3, F -0.6, S 0.011, C 0.000, lowest 100%, α -0.14
450 K: E -0.3, F -0.7, S 0.011, C 0.000, lowest 100%, α -0.14
600 K: E -0.3, F -0.9, S 0.011, C 0.000, lowest 100%, α -0.14
750 K: E -0.3, F -1.0, S 0.011, C 0.000, lowest 100%, α -0.14
900 K: E -0.3, F -1.1, S 0.011, C 0.000, lowest 100%, α -0.14
1050 K: E -0.3, F -1.3, S 0.011, C 0.002, lowest 100%, α -0.14
1200 K: E -0.2, F -1.4, S 0.011, C 0.006, lowest 100%, α -0.14
1500 K: E +0.2, F -1.8, S 0.015, C 0.031, lowest 97%, α -0.14
1800 K: E +1.7, F -2.3, S 0.026, C 0.097, lowest 89%, α -0.14

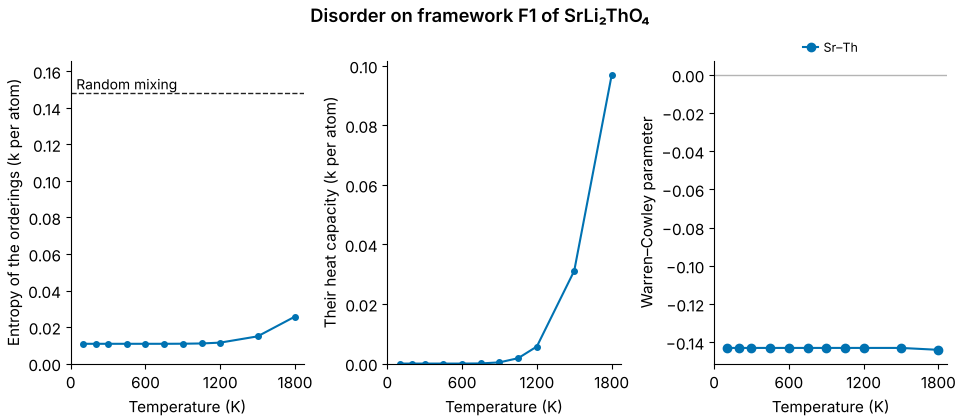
The orderings of framework F1 in equilibrium, without vibrations. Their entropy is 0.011 k per atom at 300 K and 0.011 at 900 K, against 0.148 for random mixing. A negative Warren–Cowley parameter means that unlike neighbours are commoner than by chance.

The lowest ordering of F1:
P-1; a 5.854, b 5.950, c 6.267, α 94.9, β 90.5, γ 101.6
Sr 2i 0.210 0.339 0.421
Li 2i 0.625 0.090 0.367
Li 2i 0.684 0.718 0.146
Th 2i 0.205 0.804 0.061
O 2i 0.919 0.517 0.210
O 2i 0.081 0.991 0.774
O 2i 0.563 0.246 0.643
O 2i 0.441 0.192 0.123
Sr has 6 O at 2.51–2.65 Å; Li has 4 O at 1.96–2.07 Å; Th has 7 O at 2.36–2.45 Å.
Volume 13.31 Å³/atom. Energy -0.3 meV/atom.

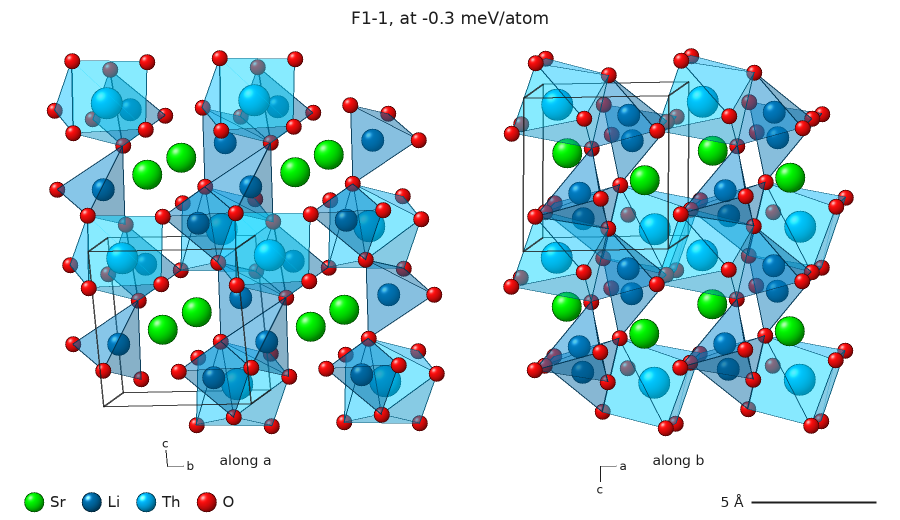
F1-1, at -0.3 meV/atom, seen along a (left) and along b (right), with its conventional cell outlined. Polyhedra are drawn round Li and Th, and the bonds of Sr are left out.

The special quasirandom structure of F1, relaxed:
P1; a 5.898, b 11.758, c 13.722, α 64.7, β 84.7, γ 77.6
Sr 0.301 0.508 0.287
Sr 0.290 0.774 0.787
Sr 0.689 0.983 0.714
Sr 0.305 0.915 0.970
Sr 0.686 0.836 0.536
Sr 0.704 0.238 0.208
Sr 0.307 0.169 0.466
Sr 0.702 0.078 0.035
Li 0.885 0.130 0.818
Li 0.115 0.621 0.686
Li 0.882 0.331 0.932
Li 0.165 0.375 0.569
Li 0.877 0.401 0.312
Li 0.119 0.856 0.186
Li 0.873 0.581 0.438
Li 0.165 0.622 0.075
Li 0.831 0.697 0.819
Li 0.155 0.054 0.674
Li 0.833 0.883 0.929
Li 0.146 0.886 0.572
Li 0.834 0.937 0.325
Li 0.166 0.314 0.174
Li 0.834 0.139 0.421
Li 0.175 0.117 0.068
Th 0.308 0.255 0.784
Th 0.708 0.492 0.714
Th 0.293 0.427 0.961
Th 0.710 0.322 0.532
Th 0.696 0.738 0.218
Th 0.288 0.675 0.467
Th 0.705 0.580 0.032
Th 0.297 0.020 0.283
O 0.564 0.324 0.866
O 0.420 0.675 0.624
O 0.932 0.312 0.685
O 0.072 0.161 0.928
O 0.947 0.600 0.568
O 0.069 0.444 0.812
O 0.576 0.073 0.864
O 0.450 0.439 0.623
O 0.570 0.563 0.389
O 0.418 0.933 0.144
O 0.916 0.556 0.181
O 0.036 0.400 0.440
O 0.913 0.851 0.078
O 0.050 0.702 0.321
O 0.612 0.312 0.376
O 0.446 0.687 0.124
O 0.615 0.787 0.896
O 0.410 0.208 0.630
O 0.943 0.785 0.686
O 0.065 0.623 0.942
O 0.911 0.124 0.561
O 0.057 0.964 0.817
O 0.576 0.557 0.869
O 0.385 0.949 0.617
O 0.586 0.053 0.367
O 0.412 0.451 0.109
O 0.963 0.038 0.190
O 0.090 0.885 0.431
O 0.939 0.375 0.052
O 0.076 0.200 0.308
O 0.547 0.812 0.362
O 0.388 0.202 0.113
Sr has 7 O at 2.45–2.92 Å; Li has 3 or 4 O at 1.82–2.28 Å (uncounted ones from 2.24); Th has 7 O at 2.26–2.71 Å.
Volume 13.13 Å³/atom. Energy +36.5 meV/atom.

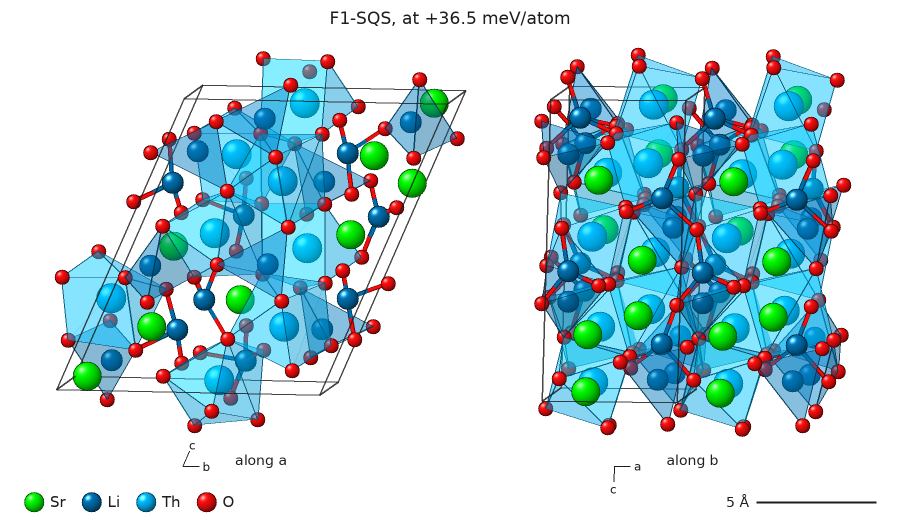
F1-SQS, at +36.5 meV/atom, seen along a (left) and along b (right), with its conventional cell outlined. Polyhedra are drawn round Li and Th where four to nine neighbours enclose it, and the bonds of Sr are left out.

## Framework F2

Framework F2 was taken from state S7. In its cell of 64 atoms, Sr and Th share sites, which gives 12870 arrangements. With the shared sites taken as alike it has space group Pnma, and 32 symmetry operations map the cell on itself. Symmetry leaves 439 distinct ones, and all were relaxed.

At 300 K, kT = 0.02585 eV. For F2, the 10 largest terms g exp(−ΔE/kT), with ΔE in eV for the cell of 64 atoms above its lowest ordering, and g the number of arrangements that an ordering stands for:
4 × exp(−0.0000/0.02585) = 4
8 × exp(−0.0999/0.02585) = 0.1678
32 × exp(−0.2458/0.02585) = 0.00238
16 × exp(−0.2955/0.02585) = 0.0001738
2 × exp(−0.2799/0.02585) = 3.966e-05
16 × exp(−0.3963/0.02585) = 3.522e-06
16 × exp(−0.4250/0.02585) = 1.162e-06
32 × exp(−0.4591/0.02585) = 6.21e-07
4 × exp(−0.4095/0.02585) = 5.287e-07
32 × exp(−0.4722/0.02585) = 3.738e-07
The other 429 orderings add 8.414e-07.
Z = 4.17, so F = −kT ln Z = -0.0369 eV for the cell, or -0.58 meV/atom. The mean ΔE is 0.0042 eV, so S = ln Z + ⟨ΔE⟩/kT = 1.428 + 0.162 = 1.590 k for the cell, against ln 12870 = 9.462 k for a random arrangement.

At 900 K, kT = 0.07756 eV. For F2, the 10 largest terms g exp(−ΔE/kT), with ΔE in eV for the cell of 64 atoms above its lowest ordering, and g the number of arrangements that an ordering stands for:
4 × exp(−0.0000/0.07756) = 4
8 × exp(−0.0999/0.07756) = 2.206
32 × exp(−0.2458/0.07756) = 1.346
16 × exp(−0.2955/0.07756) = 0.3544
16 × exp(−0.3963/0.07756) = 0.09661
32 × exp(−0.4591/0.07756) = 0.08599
32 × exp(−0.4722/0.07756) = 0.07261
16 × exp(−0.4250/0.07756) = 0.06675
32 × exp(−0.4844/0.07756) = 0.06207
32 × exp(−0.4870/0.07756) = 0.05996
The other 429 orderings add 0.4642.
Z = 8.815, so F = −kT ln Z = -0.1688 eV for the cell, or -2.64 meV/atom. The mean ΔE is 0.1258 eV, so S = ln Z + ⟨ΔE⟩/kT = 2.176 + 1.622 = 3.798 k for the cell, against ln 12870 = 9.462 k for a random arrangement.

For F2 against temperature: the mean energy and the free energy of the arrangements (meV/atom above the lowest state, without vibrations), their entropy and heat capacity (k per atom), the lowest ordering's share, and the Warren–Cowley parameters of nearest shared sites (Sr-Th), which are negative where unlike neighbours are commoner than by chance. Where the atoms' sizes differ much, that shell can miss the longer bonds, and since the parameters are normalised by the overall composition they can then pass their usual bounds. An ordering's symmetry copies count as arrangements here. A random arrangement's entropy is 0.148 k per atom.
100 K: E +10.3, F +10.1, S 0.022, C 0.000, lowest 100%, α -0.27
200 K: E +10.3, F +9.9, S 0.022, C 0.003, lowest 99%, α -0.27
300 K: E +10.3, F +9.7, S 0.025, C 0.010, lowest 96%, α -0.27
450 K: E +10.5, F +9.3, S 0.031, C 0.021, lowest 86%, α -0.28
600 K: E +10.9, F +8.9, S 0.039, C 0.035, lowest 72%, α -0.28
750 K: E +11.4, F +8.3, S 0.048, C 0.052, lowest 58%, α -0.28
900 K: E +12.2, F +7.6, S 0.059, C 0.069, lowest 45%, α -0.28
1050 K: E +13.2, F +6.8, S 0.071, C 0.079, lowest 34%, α -0.27
1200 K: E +14.2, F +5.8, S 0.082, C 0.081, lowest 25%, α -0.27
1500 K: E +16.2, F +3.4, S 0.099, C 0.071, lowest 14%, α -0.24
1800 K: E +17.9, F +0.7, S 0.110, C 0.057, lowest 7.9%, α -0.23

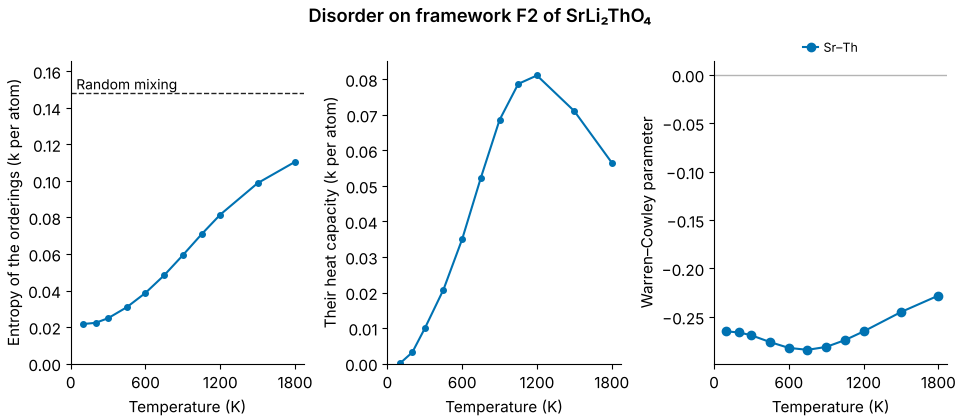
The orderings of framework F2 in equilibrium, without vibrations. Their entropy is 0.025 k per atom at 300 K and 0.059 at 900 K, against 0.148 for random mixing. A negative Warren–Cowley parameter means that unlike neighbours are commoner than by chance.

The lowest ordering of F2:
P1; a 9.105, b 9.140, c 13.107, α 104.4, β 104.3, γ 106.6
Sr 0.716 0.713 0.640
Sr 0.658 0.413 0.360
Sr 0.698 0.451 0.860
Sr 0.176 0.174 0.141
Sr 0.217 0.214 0.640
Sr 0.158 0.912 0.360
Sr 0.199 0.951 0.860
Sr 0.676 0.675 0.140
Li 0.497 0.242 0.071
Li 0.291 0.307 0.429
Li 0.586 0.317 0.571
Li 0.877 0.885 0.929
Li 0.734 0.985 0.061
Li 0.547 0.047 0.438
Li 0.827 0.078 0.562
Li 0.140 0.641 0.939
Li 0.997 0.740 0.071
Li 0.789 0.808 0.429
Li 0.082 0.821 0.571
Li 0.375 0.387 0.929
Li 0.234 0.485 0.061
Li 0.047 0.549 0.439
Li 0.327 0.577 0.561
Li 0.640 0.141 0.939
Th 0.965 0.463 0.640
Th 0.910 0.163 0.361
Th 0.949 0.200 0.861
Th 0.425 0.926 0.139
Th 0.464 0.962 0.639
Th 0.410 0.662 0.361
Th 0.450 0.700 0.861
Th 0.925 0.426 0.139
O 0.719 0.750 0.966
O 0.464 0.499 0.465
O 0.656 0.376 0.034
O 0.410 0.126 0.535
O 0.417 0.438 0.808
O 0.458 0.189 0.192
O 0.754 0.484 0.692
O 0.620 0.642 0.308
O 0.993 0.472 0.976
O 0.752 0.234 0.477
O 0.882 0.153 0.024
O 0.622 0.891 0.523
O 0.671 0.156 0.800
O 0.704 0.970 0.200
O 0.982 0.247 0.701
O 0.893 0.379 0.300
O 0.219 0.250 0.966
O 0.964 0.999 0.465
O 0.155 0.876 0.034
O 0.910 0.627 0.535
O 0.917 0.937 0.808
O 0.958 0.689 0.192
O 0.254 0.984 0.692
O 0.120 0.142 0.308
O 0.493 0.972 0.976
O 0.253 0.734 0.477
O 0.382 0.653 0.024
O 0.122 0.392 0.523
O 0.171 0.657 0.800
O 0.203 0.469 0.200
O 0.481 0.746 0.700
O 0.393 0.879 0.299
Sr has 6 O at 2.44–2.68 Å; Li has 2 or 4 O at 1.85–2.17 Å; Th has 6 O at 2.23–2.46 Å.
Volume 14.86 Å³/atom. Energy +10.3 meV/atom.

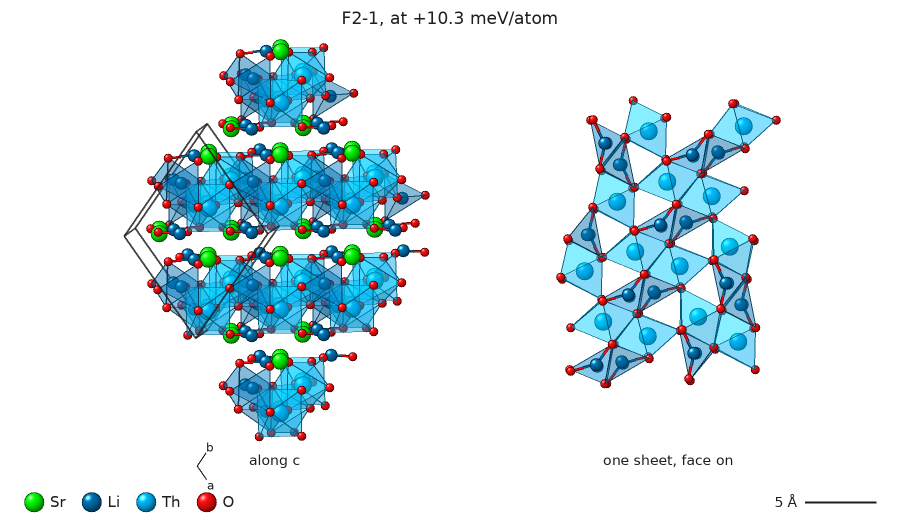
F2-1, at +10.3 meV/atom, seen along c (left) and as one sheet, face on (right), with its conventional cell outlined. Polyhedra are drawn round Li and Th where four to nine neighbours enclose it, and the bonds of Sr are left out.

The special quasirandom structure of F2, relaxed:
P1; a 9.100, b 9.216, c 13.071, α 104.5, β 104.0, γ 106.7
Sr 0.929 0.917 0.639
Sr 0.152 0.405 0.856
Sr 0.412 0.430 0.639
Sr 0.205 0.464 0.366
Sr 0.660 0.913 0.854
Sr 0.472 0.469 0.140
Sr 0.170 0.671 0.638
Sr 0.961 0.701 0.368
Li 0.560 0.852 0.071
Li 0.104 0.158 0.427
Li 0.995 0.227 0.567
Li 0.064 0.029 0.931
Li 0.333 0.078 0.066
Li 0.896 0.390 0.442
Li 0.725 0.495 0.564
Li 0.796 0.314 0.938
Li 0.105 0.295 0.075
Li 0.657 0.602 0.426
Li 0.468 0.767 0.571
Li 0.528 0.582 0.930
Li 0.822 0.575 0.060
Li 0.388 0.889 0.432
Li 0.263 0.973 0.567
Li 0.304 0.793 0.929
Th 0.697 0.939 0.365
Th 0.957 0.953 0.138
Th 0.675 0.178 0.639
Th 0.441 0.193 0.360
Th 0.903 0.656 0.852
Th 0.720 0.220 0.145
Th 0.412 0.168 0.863
Th 0.208 0.699 0.131
O 0.246 0.217 0.975
O 0.959 0.999 0.461
O 0.381 0.661 0.028
O 0.122 0.373 0.518
O 0.397 0.383 0.819
O 0.744 0.994 0.200
O 0.934 0.204 0.692
O 0.667 0.683 0.307
O 0.974 0.511 0.973
O 0.711 0.212 0.461
O 0.129 0.887 0.035
O 0.875 0.630 0.522
O 0.119 0.643 0.812
O 0.501 0.235 0.204
O 0.713 0.448 0.696
O 0.415 0.913 0.290
O 0.750 0.734 0.981
O 0.495 0.449 0.456
O 0.899 0.136 0.052
O 0.624 0.913 0.523
O 0.895 0.872 0.810
O 0.232 0.497 0.184
O 0.459 0.708 0.697
O 0.165 0.150 0.292
O 0.488 0.002 0.985
O 0.248 0.751 0.478
O 0.656 0.367 0.032
O 0.408 0.125 0.519
O 0.633 0.152 0.804
O 0.999 0.746 0.190
O 0.227 0.982 0.706
O 0.904 0.406 0.296
Sr has 5 or 6 O at 2.32–2.80 Å (uncounted ones from 2.83); Li has 2 to 4 O at 1.83–2.28 Å (uncounted ones from 2.20); Th has 6 O at 2.17–2.65 Å.
Volume 14.95 Å³/atom. Energy +34.4 meV/atom.

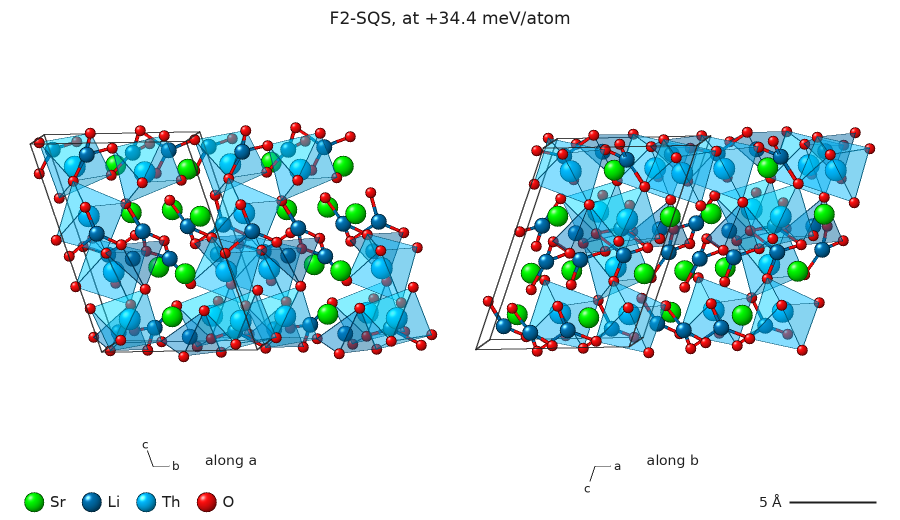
F2-SQS, at +34.4 meV/atom, seen along a (left) and along b (right), with its conventional cell outlined. Polyhedra are drawn round Li and Th where four to nine neighbours enclose it, and the bonds of Sr are left out.

## Framework F3

Framework F3 was taken from state S17. In its cell of 48 atoms, Sr and Th share sites, which gives 924 arrangements. With the shared sites taken as alike it has space group P21/c, and 6 symmetry operations map the cell on itself. Symmetry leaves 166 distinct ones, and all were relaxed.

At 300 K, kT = 0.02585 eV. For F3, the 10 largest terms g exp(−ΔE/kT), with ΔE in eV for the cell of 48 atoms above its lowest ordering, and g the number of arrangements that an ordering stands for:
1 × exp(−0.0000/0.02585) = 1
1 × exp(−0.0053/0.02585) = 0.8153
3 × exp(−0.1610/0.02585) = 0.005912
3 × exp(−0.2354/0.02585) = 0.0003332
2 × exp(−0.2776/0.02585) = 4.335e-05
6 × exp(−0.3064/0.02585) = 4.269e-05
6 × exp(−0.3152/0.02585) = 3.039e-05
6 × exp(−0.3367/0.02585) = 1.325e-05
2 × exp(−0.3103/0.02585) = 1.224e-05
6 × exp(−0.4232/0.02585) = 4.669e-07
The other 156 orderings add 3.269e-08.
Z = 1.822, so F = −kT ln Z = -0.0155 eV for the cell, or -0.32 meV/atom. The mean ΔE is 0.0030 eV, so S = ln Z + ⟨ΔE⟩/kT = 0.600 + 0.114 = 0.714 k for the cell, against ln 924 = 6.828 k for a random arrangement.

At 900 K, kT = 0.07756 eV. For F3, the 10 largest terms g exp(−ΔE/kT), with ΔE in eV for the cell of 48 atoms above its lowest ordering, and g the number of arrangements that an ordering stands for:
1 × exp(−0.0000/0.07756) = 1
1 × exp(−0.0053/0.07756) = 0.9342
3 × exp(−0.1610/0.07756) = 0.3761
3 × exp(−0.2354/0.07756) = 0.1442
6 × exp(−0.3064/0.07756) = 0.1154
6 × exp(−0.3152/0.07756) = 0.103
6 × exp(−0.3367/0.07756) = 0.07814
2 × exp(−0.2776/0.07756) = 0.05576
2 × exp(−0.3103/0.07756) = 0.03659
6 × exp(−0.4232/0.07756) = 0.02562
The other 156 orderings add 0.0462.
Z = 2.915, so F = −kT ln Z = -0.0830 eV for the cell, or -1.73 meV/atom. The mean ΔE is 0.0889 eV, so S = ln Z + ⟨ΔE⟩/kT = 1.070 + 1.146 = 2.216 k for the cell, against ln 924 = 6.828 k for a random arrangement.

For F3 against temperature: the mean energy and the free energy of the arrangements (meV/atom above the lowest state, without vibrations), their entropy and heat capacity (k per atom), the lowest ordering's share, and the Warren–Cowley parameters of nearest shared sites (Sr-Th), which are negative where unlike neighbours are commoner than by chance. Where the atoms' sizes differ much, that shell can miss the longer bonds, and since the parameters are normalised by the overall composition they can then pass their usual bounds. An ordering's symmetry copies count as arrangements here. A random arrangement's entropy is 0.142 k per atom.
100 K: E +18.4, F +18.3, S 0.014, C 0.002, lowest 65%, α -0.29
200 K: E +18.4, F +18.1, S 0.014, C 0.001, lowest 58%, α -0.29
300 K: E +18.4, F +18.0, S 0.015, C 0.003, lowest 55%, α -0.29
450 K: E +18.5, F +17.8, S 0.018, C 0.016, lowest 52%, α -0.30
600 K: E +18.8, F +17.5, S 0.025, C 0.036, lowest 47%, α -0.30
750 K: E +19.4, F +17.1, S 0.035, C 0.053, lowest 41%, α -0.31
900 K: E +20.2, F +16.6, S 0.046, C 0.064, lowest 34%, α -0.31
1050 K: E +21.1, F +15.9, S 0.057, C 0.070, lowest 28%, α -0.32
1200 K: E +22.0, F +15.1, S 0.066, C 0.072, lowest 23%, α -0.32
1500 K: E +23.8, F +13.2, S 0.082, C 0.070, lowest 15%, α -0.31
1800 K: E +25.5, F +10.9, S 0.094, C 0.063, lowest 10%, α -0.30

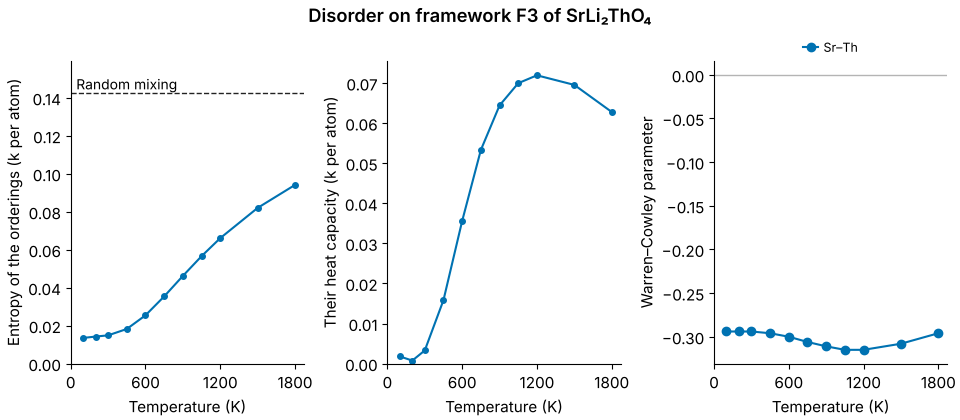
The orderings of framework F3 in equilibrium, without vibrations. Their entropy is 0.015 k per atom at 300 K and 0.046 at 900 K, against 0.142 for random mixing. A negative Warren–Cowley parameter means that unlike neighbours are commoner than by chance.

The lowest ordering of F3:
P-1; a 6.222, b 6.661, c 6.723, α 117.0, β 90.2, γ 90.3
Sr 2i 0.860 0.739 0.960
Li 2i 0.170 0.286 0.607
Li 2i 0.677 0.207 0.892
Th 2i 0.642 0.237 0.457
O 2i 0.892 0.298 0.735
O 2i 0.686 0.634 0.594
O 2i 0.413 0.168 0.715
O 2i 0.213 0.841 0.874
Sr has 6 O at 2.44–2.66 Å; Li has 3 O at 1.87–1.99 Å; Th has 6 O at 2.24–2.45 Å.
Volume 15.51 Å³/atom. Energy +18.3 meV/atom.

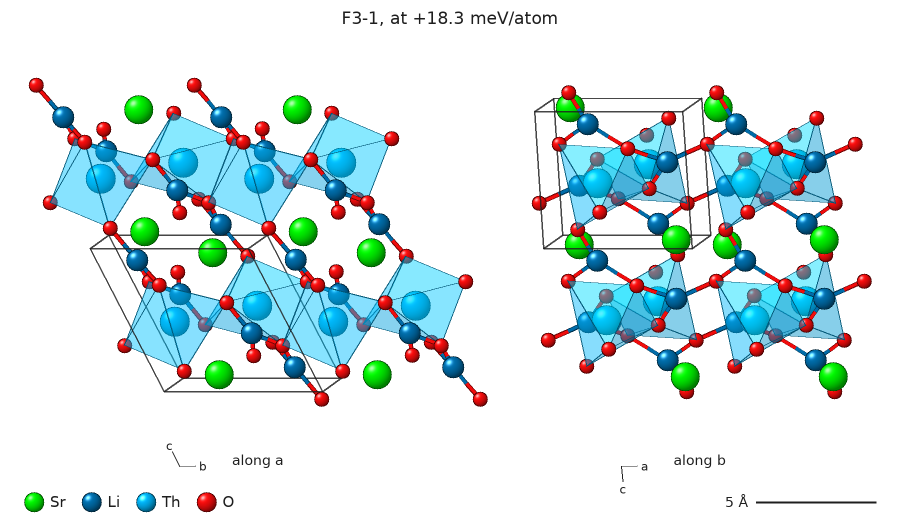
F3-1, at +18.3 meV/atom, seen along a (left) and along b (right), with its conventional cell outlined. Polyhedra are drawn round Th, and the bonds of Sr are left out.

The special quasirandom structure of F3, relaxed:
P1; a 8.980, b 9.255, c 9.300, α 80.8, β 78.9, γ 77.5
Sr 0.214 0.984 0.459
Sr 0.088 0.892 0.857
Sr 0.916 0.105 0.143
Sr 0.109 0.353 0.892
Sr 0.891 0.647 0.108
Sr 0.780 0.562 0.512
Li 0.072 0.750 0.354
Li 0.359 0.692 0.616
Li 0.923 0.255 0.647
Li 0.631 0.310 0.393
Li 0.333 0.086 0.756
Li 0.715 0.034 0.930
Li 0.268 0.582 0.963
Li 0.954 0.634 0.737
Li 0.733 0.416 0.038
Li 0.052 0.367 0.252
Li 0.671 0.911 0.235
Li 0.295 0.967 0.060
Th 0.787 0.015 0.547
Th 0.534 0.318 0.780
Th 0.457 0.216 0.184
Th 0.214 0.441 0.481
Th 0.466 0.686 0.221
Th 0.543 0.778 0.817
O 0.353 0.884 0.680
O 0.976 0.049 0.649
O 0.271 0.688 0.440
O 0.651 0.112 0.335
O 0.985 0.949 0.369
O 0.778 0.770 0.654
O 0.224 0.246 0.348
O 0.725 0.288 0.567
O 0.664 0.241 0.984
O 0.351 0.365 0.991
O 0.585 0.041 0.781
O 0.996 0.435 0.653
O 0.337 0.300 0.670
O 0.168 0.088 0.947
O 0.526 0.571 0.712
O 0.088 0.628 0.872
O 0.038 0.557 0.332
O 0.662 0.707 0.313
O 0.914 0.370 0.125
O 0.335 0.758 0.019
O 0.648 0.628 0.011
O 0.462 0.425 0.300
O 0.837 0.913 0.049
O 0.428 0.964 0.200
Sr has 5 or 6 O at 2.38–2.87 Å (uncounted ones from 2.89); Li has 3 or 4 O at 1.79–2.26 Å; Th has 6 O at 2.16–2.56 Å.
Volume 15.31 Å³/atom. Energy +59.0 meV/atom.

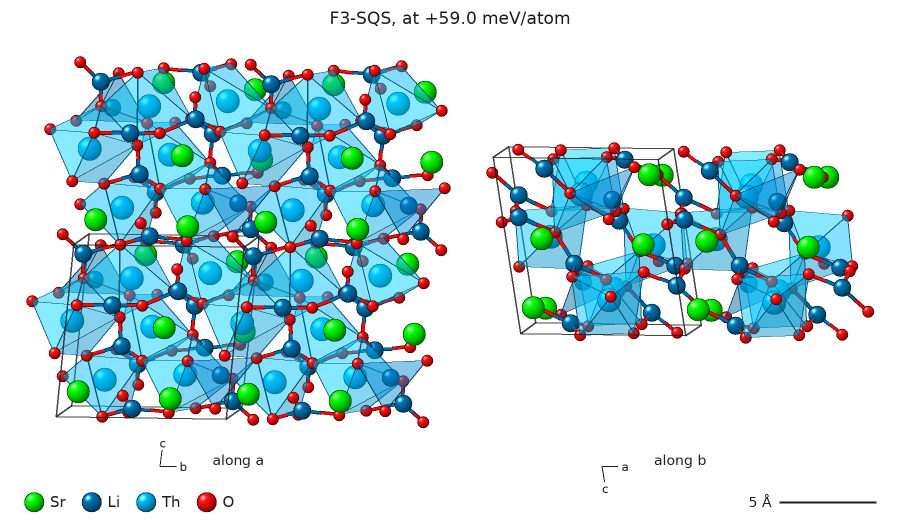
F3-SQS, at +59.0 meV/atom, seen along a (left) and along b (right), with its conventional cell outlined. Polyhedra are drawn round Li and Th where four to nine neighbours enclose it, and the bonds of Sr are left out.

## Competing phases

77 phases of these elements were relaxed in the same potential. They are known or predicted structures, some with an element swapped. The lowest mixture of them with the composition SrLi2ThO4, by shares of the atoms, with formation energies in eV per atom:
0.2500 of SrO (Fm-3m), -2.7272
0.3750 of ThO2 (Fm-3m), -3.8967
0.3750 of Li2O (Fm-3m), -1.8620
The mixture's formation energy is -2.8413 and that of the lowest state of SrLi2ThO4 is -2.8197 eV per atom, so the crystal lies 21.6 meV/atom above the mixture at 0 K, without zero-point energy. At 0 K in this potential, SrLi2ThO4 is unstable against decomposition into SrO, ThO2 and Li2O. A competing phase that the list lacks would raise that height.

Other phases, with the space group that each started in, its formation energy in eV per atom and its height in meV per atom above that mixture's plane, which isn't unique, as the mixture has fewer phases than elements:
Sr (Fm-3m) 0.000, 0
Sr (P63/mmc) 0.005, +5
Sr (P63/mmc) 0.008, +8
Sr (Im-3m) 0.011, +12
Sr2ThO4 (Pbam) -3.214, +15
Sr4Li (I4/mmm) 0.016, +29
Sr3Li2 (P42/mnm) 0.003, +29
Sr15Li (P-6m2) 0.029, +33
SrO (Cmcm) -2.692, +35
Sr5Li2 (I4/mmm) 0.018, +37
Sr13Li2 (P-1) 0.029, +38
Li8ThO6 (R-3) -2.227, +42
Sr8Li (I4/mmm) 0.035, +43
Sr2Li (I4/mmm) 0.024, +46
SrLi2 (P63/mmc) 0.004, +47
Sr6Li23 (Fm-3m) -0.004, +48
SrLi3 (P63/mmc) 0.000, +50
Sr5Li3 (P4/mmm) 0.025, +50
SrThO3 (Pnma) -3.379, +50
SrLi4 (P63/mmc) -0.001, +51
SrLi2 (Fd-3m) 0.008, +51
Sr2Li3 (Immm) 0.013, +52
Sr2Li7 (R-3m) 0.003, +54
Sr2Li (C2/m) 0.034, +56
Sr7Li (P-6m2) 0.050, +58
Sr3Li (Immm) 0.042, +59
SrLi (Pm-3m) 0.028, +61
SrLi (Pmma) 0.028, +61
SrLi (Cmmm) 0.028, +61
Sr2Li17 (R-3m) 0.004, +63
SrLi5 (P6/mmm) 0.009, +64
Sr6Li7 (R-3m) 0.030, +65
Sr3Li4 (I4/mmm) 0.028, +65
Li (Fm-3m) 0.000, +66
Sr5Li4 (C2/m) 0.037, +66
Li (P63/mmc) 0.001, +66
Li (R-3m) 0.001, +66
Li (Im-3m) 0.001, +67
SrLi11 (I41/amd) 0.009, +69
SrLi12 (I4/mmm) 0.008, +69
Sr5Li6 (Cmmm) 0.038, +74
Th13O24 (P1) -3.738, +74
Sr3Li5 (P-1) 0.037, +78
Sr3Li11 (Immm) 0.029, +81
Sr3Li (Pm-3m) 0.065, +82
Th11O20 (P-1) -3.709, +87
SrLi3 (P63/mmc) 0.043, +92
Th5O9 (I-4) -3.688, +97
Th5O9 (P-1) -3.688, +98
Th7O12 (R-3) -3.601, +131
Th (Fm-3m) 0.000, +781
Th (Im-3m) 0.161, +942
LiO (P63/mmc) -1.437, +1323
LiO (Immm) -1.429, +1331
LiO (Cmce) -1.423, +1337
LiO (P-62m) -1.413, +1347
SrO2 (C2/c) -1.927, +1709
SrO2 (C2/c) -1.927, +1710
SrO2 (Pnma) -1.885, +1752
SrO2 (I4/mmm) -1.879, +1758
LiO2 (Pnnm) -0.931, +2728
LiO2 (Pbca) -0.910, +2748
LiO2 (Pa-3) -0.905, +2754
LiO3 (Imm2) -0.638, +3469
Sr2LiO12 (P1) -0.891, +3477
LiO8 (Cm) -0.281, +4575
O2 (C2/m) 0.000, +5454
O2 (C2/m) 0.019, +5473
O2 (P41212) 0.021, +5475

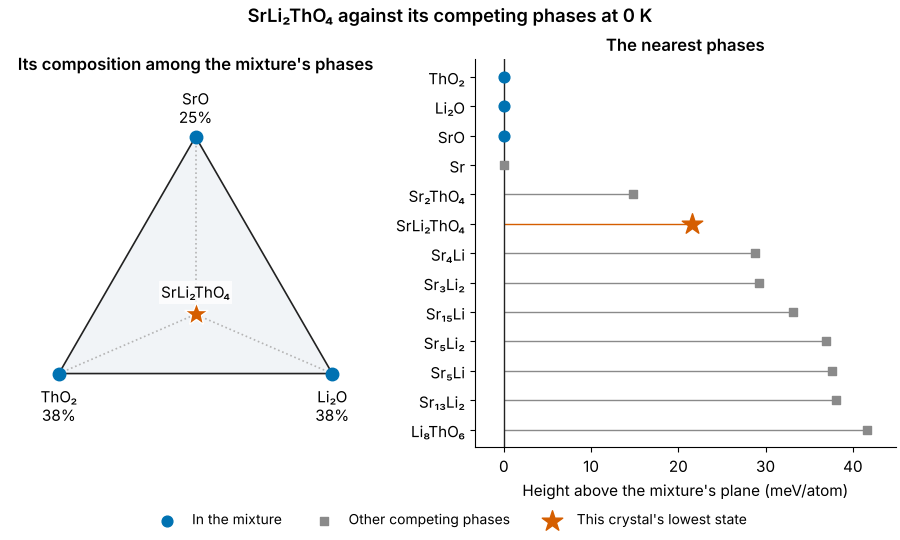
At 0 K the lowest state of SrLi2ThO4 lies 21.6 meV/atom above the lowest mixture of the competing phases that were tried, which by shares of the atoms is 38% ThO2, 38% Li2O and 25% SrO. On the right, the lowest form of each nearby phase is set against a plane through the mixture's energies. With fewer phases than elements that plane isn't unique, so the other phases' heights depend on its choice.

## The polymorphs against temperature

A polymorph is one ordered structure, or one framework with all its orderings, and states of nearly the same structure count as one. Its free energy is its static energy, with the free energy of its own orderings if it has any, plus harmonic vibrations, which for a framework are interpolated between those of up to three orderings. The symmetry copies of a framework's lowest ordering don't count as entropy in it. Polymorphs don't mix: at each temperature the crystal takes the one of lowest free energy. The harmonic estimate flatters floppy frameworks, above all when hot, and knows nothing of melting. Orderings are worked out for only a few frameworks at most, so any other polymorph has no entropy of mixing, and its free energy is an upper bound.

The polymorphs in order of free energy at 300 K, with the space group (at a tolerance of its own, so it can differ from the other tables') and the volume in Å³/atom of the lowest state, and the energy in meV per atom above the products: static, and then the free energy at 100, 300, 600 and 900 K:
F1, P-1, 13.31: +21.3; +19.0, +18.2, +16.3, +14.2 (orderings of one framework)
S2, P-1, 14.84: +30.7; +25.6, +21.1, +12.9, +4.4 (orderings of one framework, which takes in F2; soft modes, so its free energy is rough)
S15, P-1, 13.20: +38.4; +33.7, +31.4, +26.4, +21.0
F3, P-1, 15.51: +39.9; +35.8, +31.7, +24.5, +16.5 (orderings of one framework)
S22, P1, 13.33: +42.7; +40.2, +38.7, +35.7, +32.5
S23, P1, 13.31: +42.9; +40.4, +38.9, +35.8, +32.6
S58, P1, 14.79: +50.0; +44.2, +39.3, +30.2, +20.8 (vibrations borrowed from the most alike state; soft modes, so its free energy is rough)
S26, P1, 13.34: +43.9; +41.1, +39.3, +35.7, +31.9
S35, P-1, 13.45: +45.3; +42.3, +40.4, +36.7, +32.7
S29, P1, 13.33: +44.9; +42.2, +40.5, +37.2, +33.7
S42, P1, 13.48: +46.6; +43.6, +41.7, +38.0, +34.0 (vibrations borrowed from the most alike state)
S37, P1, 13.28: +46.2; +43.5, +41.9, +38.5, +35.0 (vibrations borrowed from the most alike state)
S59, P21/c, 13.08: +50.1; +45.3, +41.9, +35.6, +28.8 (vibrations borrowed from the most alike state)
S40, P1, 13.30: +46.5; +43.8, +42.1, +38.8, +35.3 (vibrations borrowed from the most alike state)
S63, P-1, 13.05: +51.4; +46.6, +43.3, +36.9, +30.2 (vibrations borrowed from the most alike state)
S94, P1, 14.88: +58.8; +53.0, +48.1, +39.0, +29.6 (vibrations borrowed from the most alike state; soft modes, so its free energy is rough)
S127, P21, 14.52: +65.3; +56.7, +49.8, +37.1, +23.8 (vibrations borrowed from the most alike state; soft modes, so its free energy is rough)
S85, Imma, 14.71: +56.8; +54.0, +50.6, +45.1, +39.4 (vibrations borrowed from the most alike state)
S126, P-421m, 14.46: +65.1; +56.5, +51.0, +40.1, +28.6 (soft modes, so its free energy is rough)
S91, C2, 13.38: +58.4; +55.7, +52.0, +45.9, +39.7
S152, P1, 14.48: +69.3; +60.6, +53.8, +41.1, +27.8 (soft modes, so its free energy is rough)
S157, P21, 14.53: +69.6; +61.0, +54.1, +41.4, +28.1 (vibrations borrowed from the most alike state; soft modes, so its free energy is rough)
S164, Cmm2, 14.49: +70.4; +61.8, +54.9, +42.2, +28.9 (vibrations borrowed from the most alike state; soft modes, so its free energy is rough)

Would SrLi2ThO4 split into other compounds? At each temperature in K, its lowest polymorph, that polymorph's free energy in meV per atom above the products', so that it splits where this is positive, and the reaction:
0 (static): S1, +21.6; SrLi2ThO4 → SrO + ThO2 + Li2O
100: F1, +19.0; SrLi2ThO4 → Li2O + SrO + ThO2
200: F1, +18.7; SrLi2ThO4 → Li2O + SrO + ThO2
300: F1, +18.2; SrLi2ThO4 → Li2O + SrO + ThO2
450: S2, +17.0; SrLi2ThO4 → Li2O + SrO + ThO2
600: S2, +12.9; SrLi2ThO4 → Li2O + SrO + ThO2
750: S2, +8.6; SrLi2ThO4 → Li2O + SrO + ThO2
900: S2, +4.4; SrLi2ThO4 → Li2O + SrO + ThO2

In this potential, at 100, 200, 300, 450, 600 and 750 K SrLi2ThO4 is unstable, and would split into Li2O, SrO and ThO2; at 900 K it is within 5 meV/atom of Li2O, SrO and ThO2, which is taken as too close to call. The products are the lowest mixture of the competing phases at each temperature, as ordered harmonic solids or ideal gases at 1 bar. There are no liquids, so a temperature at which a gas appears is rough. They form no solid solutions, which flatters a hot crystal. Nothing here says how fast it would split. Among the products at 0 K, Li2O came from a known structure with an element swapped.

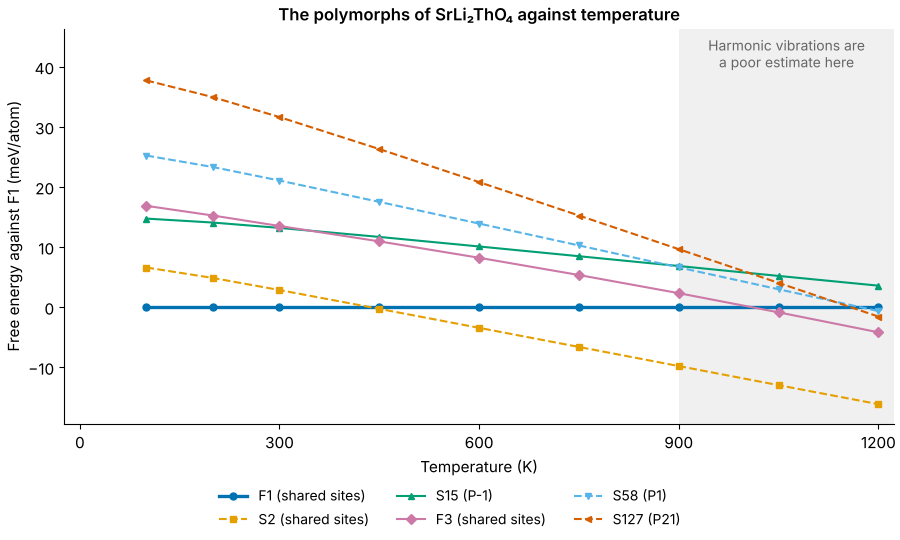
The free energies of the 6 polymorphs that come nearest to the lowest at some temperature up to 900 K, each with harmonic vibrations and any orderings of its own. The lowest is F1 from 100 to 300 K and S2 from 450 to 900 K. The next is S2 at 300 K, 2.8 meV/atom higher, and F1 at 900 K, 9.8 meV/atom higher. Dashed lines are rough: S2, S58 and S127 owe much to soft modes, where the harmonic estimate is poor, and S58 and S127 have a like state's vibrations.

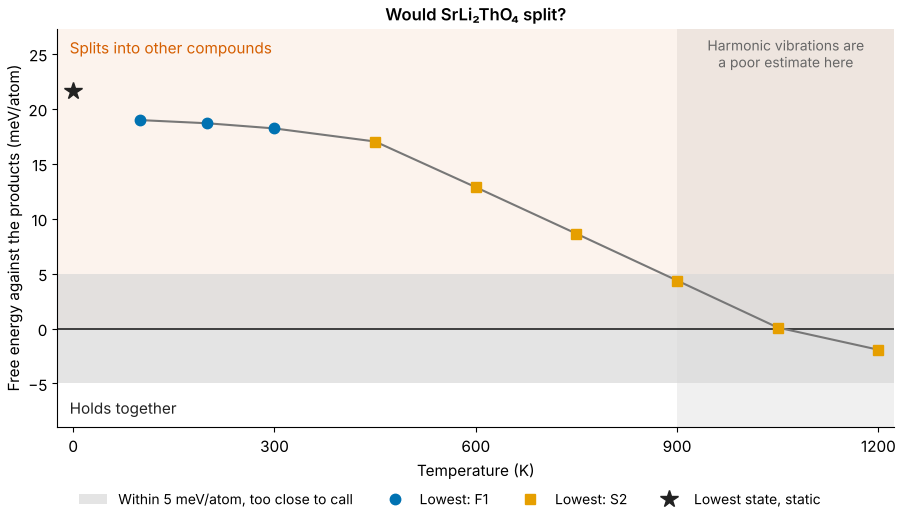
The free energy of the lowest polymorph against the lowest products at each temperature, in the learned potential with harmonic vibrations on both sides. It lies at +18.2 meV/atom at 300 K and +4.4 at 900 K. S2 owes much to soft modes, where the harmonic estimate is poor. The products are Li2O, SrO and ThO2 at 300 K, and the same at 900 K. By 1200 K they are Li2O and SrThO3. They form no solid solutions, and nothing is allowed to melt.
